# The statistical mechanics of SrCoCu3O4

The nominal charges in SrCoCu3O4 are Sr +2, Co +3, Cu +1 and O -2. This works out the orderings within each of its polymorphs, which polymorph is lowest at each temperature, and whether it would split into other compounds. These energies come from a learned interatomic potential, not from DFT, and are for static structures at zero pressure. Heights are in meV per atom above the lowest state that the search found. A structure is given by its space group, its conventional cell in Å and degrees, and one atom of each site, with its Wyckoff position and fractional coordinates. Wave vectors and meshes refer to the primitive cell that was calculated, which isn't always the one printed. An atom's neighbours are those within 1.2 times the distance of its nearest, with each distance scaled by the two atoms' covalent radii, and any within the sum of those radii.

## Exchanges

The energy in eV to exchange two atoms and relax, from the cheapest to the dearest exchange tried:
In S1, in a cell of 36 atoms: Co with Cu, 0.60 to 1.49; Co with Sr, 2.46 to 2.85; Cu with Sr, 1.71 to 2.52.
In S3, in a cell of 36 atoms: Co with Cu, 0.05 to 1.04; Co with Sr, 1.78 to 3.00; Cu with Sr, 2.17 to 3.38.
In S8, in a cell of 36 atoms: Co with Cu, 0.05 to 1.00; Co with Sr, 1.80 to 2.33; Cu with Sr, 2.51 to 3.25.
In S24, in a cell of 36 atoms: Co with Cu, -0.08 to 1.00; Co with Sr, 1.44 to 2.41; Cu with Sr, 2.22 to 3.25.
In S25, in a cell of 54 atoms: Co with Cu, -0.15 to 1.04; Co with Sr, 1.74 to 2.68; Cu with Sr, 1.65 to 4.04.
In S26, in a cell of 54 atoms: Co with Cu, 0.07 to 1.07; Co with Sr, 1.76 to 2.61; Cu with Sr, 2.17 to 3.33.
In S29, in a cell of 36 atoms: Co with Cu, 0.02 to 0.98; Co with Sr, 1.37 to 3.02; Cu with Sr, 1.75 to 3.39.
In S32, in a cell of 36 atoms: Co with Cu, -0.16 to 1.04; Co with Sr, 1.56 to 2.78; Cu with Sr, 1.35 to 3.51.
In S33, in a cell of 54 atoms: Co with Cu, -0.01 to 0.97; Co with Sr, 1.65 to 2.47; Cu with Sr, 2.41 to 3.15.
In S56, in a cell of 36 atoms: Co with Cu, 0.13 to 1.32; Co with Sr, 2.08 to 3.14; Cu with Sr, 1.64 to 2.50.

## Framework F1

Framework F1 was taken from state S1. In its cell of 36 atoms, Co and Cu share sites, which gives 1820 arrangements. With the shared sites taken as alike it has space group C2/c, and 8 symmetry operations map the cell on itself. Symmetry leaves 246 distinct ones, and all were relaxed.

At 300 K, kT = 0.02585 eV. For F1, the 10 largest terms g exp(−ΔE/kT), with ΔE in eV for the cell of 36 atoms above its lowest ordering, and g the number of arrangements that an ordering stands for:
1 × exp(−0.0000/0.02585) = 1
8 × exp(−0.5828/0.02585) = 1.294e-09
8 × exp(−0.6093/0.02585) = 4.648e-10
8 × exp(−0.9384/0.02585) = 1.374e-15
8 × exp(−0.9740/0.02585) = 3.475e-16
4 × exp(−1.0820/0.02585) = 2.661e-18
4 × exp(−1.0840/0.02585) = 2.464e-18
8 × exp(−1.1224/0.02585) = 1.115e-18
4 × exp(−1.1258/0.02585) = 4.893e-19
8 × exp(−1.1446/0.02585) = 4.731e-19
The other 236 orderings add 0.
Z = 1, so F = −kT ln Z = 0.0000 eV for the cell, or 0.00 meV/atom. The mean ΔE is 0.0000 eV, so S = ln Z + ⟨ΔE⟩/kT = 0.000 + 0.000 = 0.000 k for the cell, against ln 1820 = 7.507 k for a random arrangement.

At 900 K, kT = 0.07756 eV. For F1, the 10 largest terms g exp(−ΔE/kT), with ΔE in eV for the cell of 36 atoms above its lowest ordering, and g the number of arrangements that an ordering stands for:
1 × exp(−0.0000/0.07756) = 1
8 × exp(−0.5828/0.07756) = 0.004358
8 × exp(−0.6093/0.07756) = 0.003099
8 × exp(−0.9384/0.07756) = 4.446e-05
8 × exp(−0.9740/0.07756) = 2.812e-05
8 × exp(−1.1224/0.07756) = 4.148e-06
4 × exp(−1.0820/0.07756) = 3.492e-06
4 × exp(−1.0840/0.07756) = 3.404e-06
8 × exp(−1.1446/0.07756) = 3.117e-06
4 × exp(−1.1258/0.07756) = 1.986e-06
The other 236 orderings add 5.256e-06.
Z = 1.008, so F = −kT ln Z = -0.0006 eV for the cell, or -0.02 meV/atom. The mean ΔE is 0.0045 eV, so S = ln Z + ⟨ΔE⟩/kT = 0.008 + 0.058 = 0.065 k for the cell, against ln 1820 = 7.507 k for a random arrangement.

For F1 against temperature: the mean energy and the free energy of the arrangements (meV/atom above the lowest state, without vibrations), their entropy and heat capacity (k per atom), the lowest ordering's share, and the Warren–Cowley parameters of nearest shared sites (Co-Cu), which are negative where unlike neighbours are commoner than by chance. Where the atoms' sizes differ much, that shell can miss the longer bonds, and since the parameters are normalised by the overall composition they can then pass their usual bounds. An ordering's symmetry copies count as arrangements here. A random arrangement's entropy is 0.209 k per atom.
100 K: E 0.0, F 0.0, S 0.000, C 0.000, lowest 100%, α -1.13
200 K: E 0.0, F 0.0, S 0.000, C 0.000, lowest 100%, α -1.13
300 K: E 0.0, F 0.0, S 0.000, C 0.000, lowest 100%, α -1.13
450 K: E 0.0, F 0.0, S 0.000, C 0.000, lowest 100%, α -1.13
600 K: E 0.0, F 0.0, S 0.000, C 0.001, lowest 100%, α -1.13
750 K: E 0.0, F 0.0, S 0.000, C 0.004, lowest 100%, α -1.13
900 K: E +0.1, F 0.0, S 0.002, C 0.012, lowest 99%, α -1.13
1050 K: E +0.4, F -0.1, S 0.005, C 0.027, lowest 98%, α -1.12
1200 K: E +0.9, F -0.1, S 0.010, C 0.048, lowest 95%, α -1.11
1500 K: E +2.7, F -0.6, S 0.025, C 0.093, lowest 85%, α -1.05
1800 K: E +5.6, F -1.5, S 0.046, C 0.127, lowest 71%, α -0.96

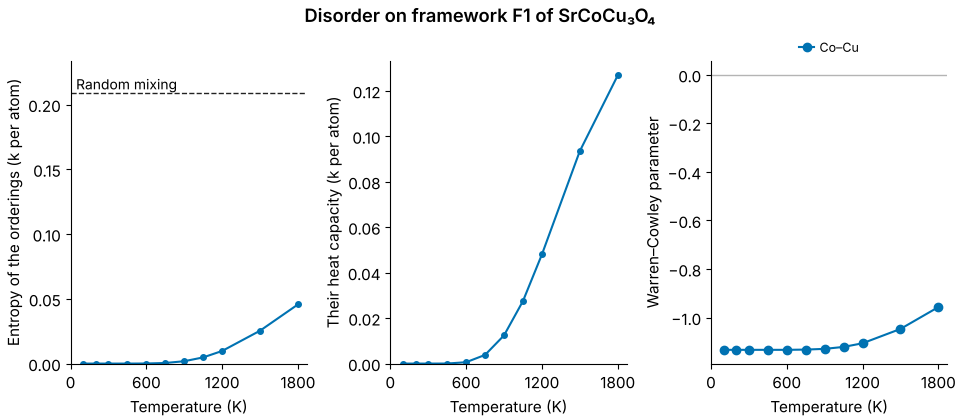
The orderings of framework F1 in equilibrium, without vibrations. Their entropy is 0.000 k per atom at 300 K and 0.002 at 900 K, against 0.209 for random mixing. A negative Warren–Cowley parameter means that unlike neighbours are commoner than by chance.

The lowest ordering of F1:
C2/c; a 7.992, b 8.209, c 7.482, α 90.0, β 92.4, γ 90.0
Sr 4e 0.500 0.970 0.250
Co 4e 0.500 0.349 0.250
Cu 8f 0.610 0.619 0.429
Cu 4c 0.250 0.750 0.500
O 8f 0.213 0.938 0.340
O 8f 0.494 0.792 0.528
Sr has 6 O at 2.43–2.56 Å; Co has 4 O at 1.95–2.02 Å; Cu has 2 or 4 O at 1.84–1.98 Å.
Volume 13.62 Å³/atom. Energy 0.0 meV/atom.

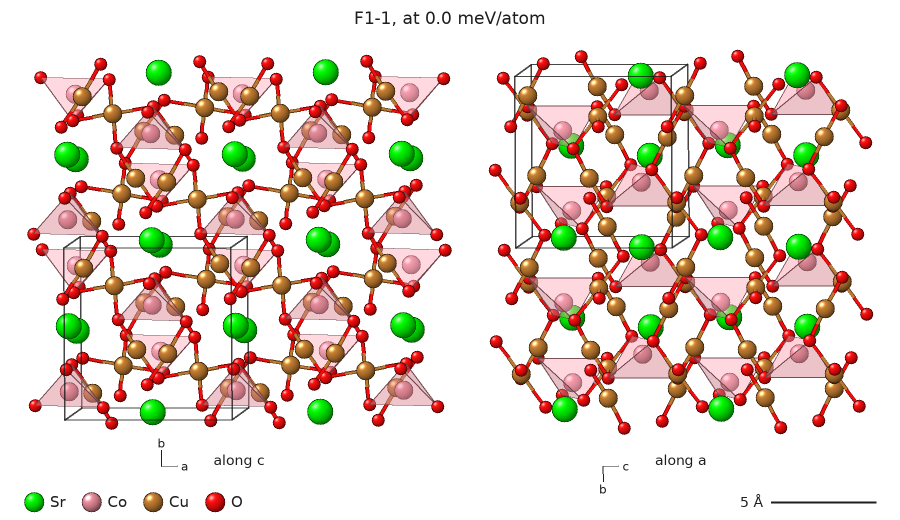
F1-1, at 0.0 meV/atom, seen along c (left) and along a (right), with its conventional cell outlined. Polyhedra are drawn round Co, and the bonds of Sr are left out.

The special quasirandom structure of F1, relaxed:
P1; a 7.925, b 8.195, c 9.354, α 115.3, β 113.3, γ 90.5
Sr 0.621 0.158 0.248
Sr 0.873 0.369 0.744
Sr 0.125 0.629 0.249
Sr 0.380 0.856 0.752
Co 0.619 0.774 0.247
Co 0.867 0.092 0.944
Co 0.895 0.912 0.568
Co 0.494 0.993 0.496
Cu 0.878 0.769 0.751
Cu 0.610 0.604 0.436
Cu 0.005 0.499 0.502
Cu 0.761 0.754 0.012
Cu 0.645 0.419 0.072
Cu 0.122 0.218 0.254
Cu 0.382 0.266 0.757
Cu 0.107 0.088 0.448
Cu 0.351 0.594 0.932
Cu 0.244 0.250 0.992
Cu 0.147 0.905 0.061
Cu 0.395 0.395 0.564
O 0.962 0.230 0.361
O 0.206 0.363 0.840
O 0.768 0.470 0.517
O 0.525 0.812 0.034
O 0.539 0.247 0.646
O 0.283 0.140 0.146
O 0.984 0.690 0.981
O 0.722 0.029 0.475
O 0.458 0.737 0.346
O 0.719 0.873 0.864
O 0.272 0.950 0.514
O 0.005 0.302 0.999
O 0.040 0.770 0.643
O 0.797 0.647 0.173
O 0.480 0.199 0.971
O 0.241 0.537 0.492
Sr has 6 O at 2.44–2.66 Å; Co has 2 or 4 O at 1.78–2.08 Å; Cu has 2 to 4 O at 1.83–2.15 Å; Cu–Cu contacts of 2.48–2.50 Å.
Volume 13.67 Å³/atom. Energy +76.2 meV/atom.

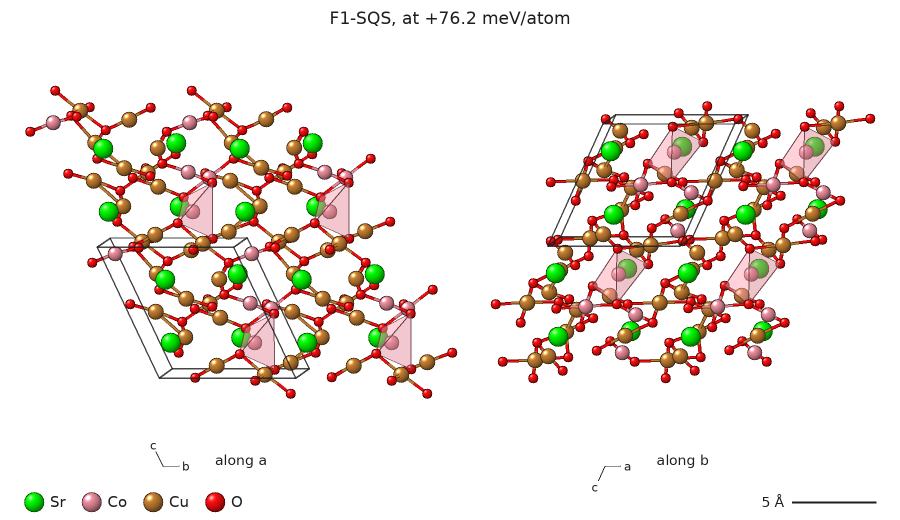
F1-SQS, at +76.2 meV/atom, seen along a (left) and along b (right), with its conventional cell outlined. Polyhedra are drawn round Co where four to nine neighbours enclose it, and the bonds of Sr are left out.

## Framework F2

Framework F2 was taken from state S3. In its cell of 36 atoms, Co and Cu share sites, which gives 1820 arrangements. With the shared sites taken as alike it has space group P21/m, and 4 symmetry operations map the cell on itself. Symmetry leaves 924 distinct ones, and all were relaxed.

At 300 K, kT = 0.02585 eV. For F2, the 10 largest terms g exp(−ΔE/kT), with ΔE in eV for the cell of 36 atoms above its lowest ordering, and g the number of arrangements that an ordering stands for:
1 × exp(−0.0000/0.02585) = 1
1 × exp(−0.0005/0.02585) = 0.9821
2 × exp(−0.1810/0.02585) = 0.001823
2 × exp(−0.1813/0.02585) = 0.001798
2 × exp(−0.1847/0.02585) = 0.001577
2 × exp(−0.1849/0.02585) = 0.001566
2 × exp(−0.1917/0.02585) = 0.001204
2 × exp(−0.1919/0.02585) = 0.001194
2 × exp(−0.1945/0.02585) = 0.001082
2 × exp(−0.2361/0.02585) = 0.0002159
The other 914 orderings add 0.000443.
Z = 1.993, so F = −kT ln Z = -0.0178 eV for the cell, or -0.50 meV/atom. The mean ΔE is 0.0013 eV, so S = ln Z + ⟨ΔE⟩/kT = 0.690 + 0.049 = 0.739 k for the cell, against ln 1820 = 7.507 k for a random arrangement.

At 900 K, kT = 0.07756 eV. For F2, the 10 largest terms g exp(−ΔE/kT), with ΔE in eV for the cell of 36 atoms above its lowest ordering, and g the number of arrangements that an ordering stands for:
1 × exp(−0.0000/0.07756) = 1
1 × exp(−0.0005/0.07756) = 0.994
2 × exp(−0.1810/0.07756) = 0.1939
2 × exp(−0.1813/0.07756) = 0.193
2 × exp(−0.1847/0.07756) = 0.1848
2 × exp(−0.1849/0.07756) = 0.1844
2 × exp(−0.1917/0.07756) = 0.1689
2 × exp(−0.1919/0.07756) = 0.1684
2 × exp(−0.1945/0.07756) = 0.1629
2 × exp(−0.2361/0.07756) = 0.09523
The other 914 orderings add 0.5284.
Z = 3.874, so F = −kT ln Z = -0.1050 eV for the cell, or -2.92 meV/atom. The mean ΔE is 0.1086 eV, so S = ln Z + ⟨ΔE⟩/kT = 1.354 + 1.400 = 2.754 k for the cell, against ln 1820 = 7.507 k for a random arrangement.

For F2 against temperature: the mean energy and the free energy of the arrangements (meV/atom above the lowest state, without vibrations), their entropy and heat capacity (k per atom), the lowest ordering's share, and the Warren–Cowley parameters of nearest shared sites (Co-Cu), which are negative where unlike neighbours are commoner than by chance. Where the atoms' sizes differ much, that shell can miss the longer bonds, and since the parameters are normalised by the overall composition they can then pass their usual bounds. An ordering's symmetry copies count as arrangements here. A random arrangement's entropy is 0.209 k per atom.
100 K: E +0.1, F -0.1, S 0.019, C 0.000, lowest 51%, α 0.11
200 K: E +0.1, F -0.2, S 0.019, C 0.000, lowest 51%, α 0.11
300 K: E +0.1, F -0.4, S 0.021, C 0.008, lowest 50%, α 0.11
450 K: E +0.4, F -0.7, S 0.030, C 0.042, lowest 47%, α 0.10
600 K: E +1.2, F -1.2, S 0.046, C 0.071, lowest 41%, α 0.07
750 K: E +2.2, F -1.9, S 0.063, C 0.076, lowest 33%, α 0.03
900 K: E +3.1, F -2.8, S 0.077, C 0.067, lowest 26%, α 0.00
1050 K: E +3.9, F -3.9, S 0.086, C 0.057, lowest 21%, α -0.03
1200 K: E +4.6, F -5.1, S 0.093, C 0.048, lowest 17%, α -0.04
1500 K: E +5.7, F -7.6, S 0.103, C 0.040, lowest 12%, α -0.07
1800 K: E +6.7, F -10.3, S 0.110, C 0.041, lowest 8.9%, α -0.08

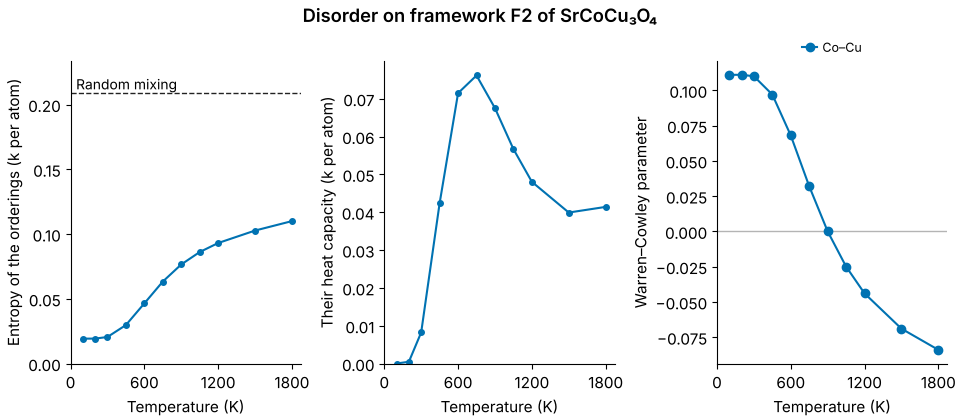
The orderings of framework F2 in equilibrium, without vibrations. Their entropy is 0.021 k per atom at 300 K and 0.077 at 900 K, against 0.209 for random mixing. A negative Warren–Cowley parameter means that unlike neighbours are commoner than by chance.

The lowest ordering of F2:
Pm; a 8.782, b 4.070, c 14.117, α 90.0, β 107.8, γ 90.0
Sr 1b 0.212 0.500 0.802
Sr 1a 0.856 0.000 0.688
Sr 1b 0.133 0.500 0.277
Sr 1a 0.778 0.000 0.163
Co 1b 0.457 0.500 0.546
Co 1b 0.782 0.500 0.527
Co 1a 0.532 0.000 0.419
Co 1a 0.207 0.000 0.438
Cu 1a 0.544 0.000 0.873
Cu 1b 0.108 0.500 0.554
Cu 1a 0.908 0.000 0.919
Cu 1b 0.616 0.500 0.760
Cu 1a 0.390 0.000 0.661
Cu 1a 0.235 0.000 0.978
Cu 1b 0.446 0.500 0.092
Cu 1b 0.083 0.500 0.046
Cu 1a 0.881 0.000 0.411
Cu 1b 0.601 0.500 0.305
Cu 1a 0.374 0.000 0.206
Cu 1b 0.756 0.500 0.987
O 1b 0.674 0.500 0.646
O 1a 0.345 0.000 0.777
O 1a 0.428 0.000 0.539
O 1b 0.563 0.500 0.878
O 1a 0.061 0.000 0.856
O 1b 0.992 0.500 0.641
O 1a 0.744 0.000 0.977
O 1b 0.247 0.500 0.988
O 1b 0.646 0.500 0.189
O 1a 0.315 0.000 0.319
O 1a 0.428 0.000 0.088
O 1b 0.561 0.500 0.426
O 1a 0.997 0.000 0.324
O 1b 0.930 0.500 0.109
O 1a 0.771 0.000 0.503
O 1b 0.218 0.500 0.462
Sr has 6 O at 2.42–2.67 Å; Co has 5 O at 2.00–2.17 Å; Cu has 2 or 4 O at 1.80–2.04 Å.
Volume 13.34 Å³/atom. Energy +0.1 meV/atom.

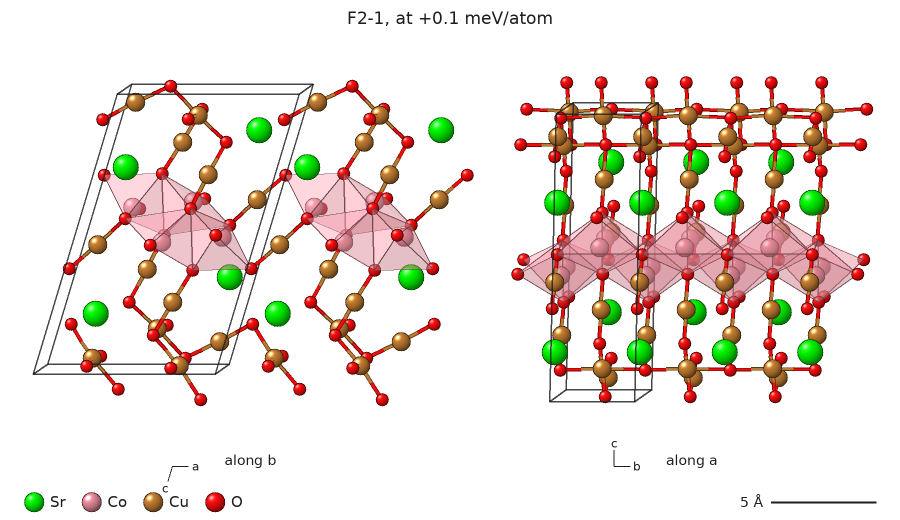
F2-1, at +0.1 meV/atom, seen along b (left) and along a (right), with its conventional cell outlined. Polyhedra are drawn round Co, and the bonds of Sr are left out.

The special quasirandom structure of F2, relaxed:
Pm; a 8.652, b 4.074, c 13.873, α 90.0, β 102.9, γ 90.0
Sr 1b 0.619 0.500 0.795
Sr 1a 0.854 0.000 0.668
Sr 1b 0.121 0.500 0.298
Sr 1a 0.353 0.000 0.168
Co 1b 0.181 0.500 0.787
Co 1a 0.844 0.000 0.379
Co 1b 0.674 0.500 0.287
Co 1b 0.213 0.500 0.995
Cu 1b 0.121 0.500 0.579
Cu 1a 0.357 0.000 0.887
Cu 1b 0.453 0.500 0.554
Cu 1a 0.022 0.000 0.907
Cu 1a 0.299 0.000 0.681
Cu 1a 0.742 0.000 0.964
Cu 1b 0.728 0.500 0.499
Cu 1b 0.617 0.500 0.076
Cu 1b 0.949 0.500 0.056
Cu 1a 0.522 0.000 0.409
Cu 1a 0.797 0.000 0.178
Cu 1a 0.244 0.000 0.466
O 1b 0.015 0.500 0.685
O 1a 0.466 0.000 0.785
O 1a 0.130 0.000 0.571
O 1b 0.348 0.500 0.895
O 1a 0.814 0.000 0.842
O 1b 0.661 0.500 0.622
O 1a 0.229 0.000 0.984
O 1b 0.743 0.500 0.979
O 1b 0.512 0.500 0.182
O 1a 0.965 0.000 0.283
O 1a 0.627 0.000 0.068
O 1b 0.842 0.500 0.394
O 1a 0.314 0.000 0.343
O 1b 0.158 0.500 0.124
O 1a 0.730 0.000 0.485
O 1b 0.244 0.500 0.480
Sr has 6 O at 2.42–2.63 Å; Co has 2 or 4 O at 1.78–2.05 Å; Cu has 2 or 4 O at 1.80–2.05 Å.
Volume 13.24 Å³/atom. Energy +60.7 meV/atom.

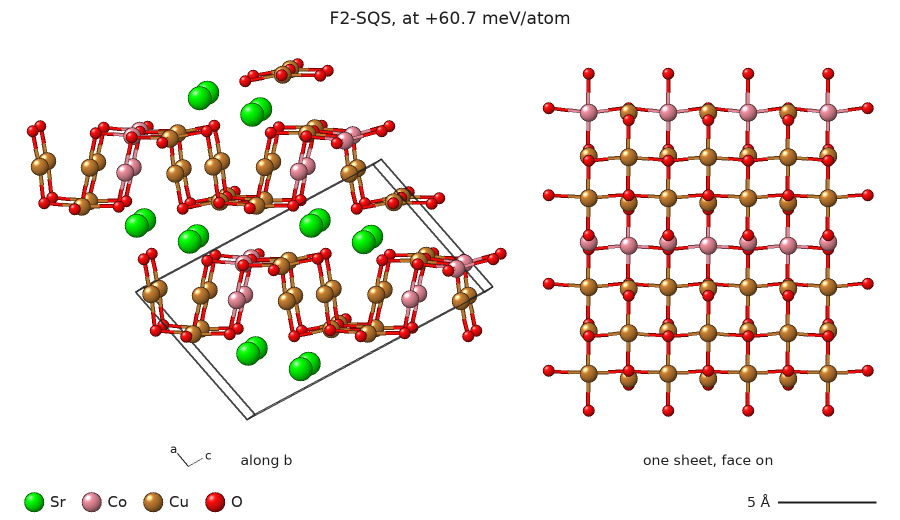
F2-SQS, at +60.7 meV/atom, seen along b (left) and as one sheet, face on (right), with its conventional cell outlined. The bonds of Sr are left out.

## Framework F3

Framework F3 was taken from state S56. In its cell of 36 atoms, Co and Cu share sites, which gives 1820 arrangements. With the shared sites taken as alike it has space group P-1, and 2 symmetry operations map the cell on itself. Symmetry leaves 936 distinct ones, and all were relaxed.

At 300 K, kT = 0.02585 eV. For F3, the 10 largest terms g exp(−ΔE/kT), with ΔE in eV for the cell of 36 atoms above its lowest ordering, and g the number of arrangements that an ordering stands for:
1 × exp(−0.0000/0.02585) = 1
2 × exp(−0.1201/0.02585) = 0.01924
2 × exp(−0.1283/0.02585) = 0.01398
2 × exp(−0.1410/0.02585) = 0.008565
2 × exp(−0.1417/0.02585) = 0.00833
2 × exp(−0.1511/0.02585) = 0.0058
2 × exp(−0.3542/0.02585) = 2.239e-06
1 × exp(−0.4327/0.02585) = 5.386e-08
2 × exp(−0.5954/0.02585) = 1.989e-10
2 × exp(−0.6104/0.02585) = 1.115e-10
The other 926 orderings add 1.13e-10.
Z = 1.056, so F = −kT ln Z = -0.0014 eV for the cell, or -0.04 meV/atom. The mean ΔE is 0.0070 eV, so S = ln Z + ⟨ΔE⟩/kT = 0.054 + 0.270 = 0.324 k for the cell, against ln 1820 = 7.507 k for a random arrangement.

At 900 K, kT = 0.07756 eV. For F3, the 10 largest terms g exp(−ΔE/kT), with ΔE in eV for the cell of 36 atoms above its lowest ordering, and g the number of arrangements that an ordering stands for:
1 × exp(−0.0000/0.07756) = 1
2 × exp(−0.1201/0.07756) = 0.4253
2 × exp(−0.1283/0.07756) = 0.3824
2 × exp(−0.1410/0.07756) = 0.3248
2 × exp(−0.1417/0.07756) = 0.3218
2 × exp(−0.1511/0.07756) = 0.2852
2 × exp(−0.3542/0.07756) = 0.02077
1 × exp(−0.4327/0.07756) = 0.003776
2 × exp(−0.5954/0.07756) = 0.0009266
2 × exp(−0.6104/0.07756) = 0.0007639
The other 926 orderings add 0.005422.
Z = 2.771, so F = −kT ln Z = -0.0791 eV for the cell, or -2.20 meV/atom. The mean ΔE is 0.0897 eV, so S = ln Z + ⟨ΔE⟩/kT = 1.019 + 1.156 = 2.175 k for the cell, against ln 1820 = 7.507 k for a random arrangement.

For F3 against temperature: the mean energy and the free energy of the arrangements (meV/atom above the lowest state, without vibrations), their entropy and heat capacity (k per atom), the lowest ordering's share, and the Warren–Cowley parameters of nearest shared sites (Co-Cu), which are negative where unlike neighbours are commoner than by chance. Where the atoms' sizes differ much, that shell can miss the longer bonds, and since the parameters are normalised by the overall composition they can then pass their usual bounds. An ordering's symmetry copies count as arrangements here. A random arrangement's entropy is 0.209 k per atom.
100 K: E +13.0, F +13.0, S 0.000, C 0.000, lowest 100%, α -1.67
200 K: E +13.1, F +13.0, S 0.001, C 0.007, lowest 100%, α -1.66
300 K: E +13.2, F +13.0, S 0.009, C 0.036, lowest 95%, α -1.63
450 K: E +13.9, F +12.7, S 0.030, C 0.060, lowest 76%, α -1.51
600 K: E +14.6, F +12.2, S 0.046, C 0.048, lowest 58%, α -1.38
750 K: E +15.1, F +11.6, S 0.055, C 0.034, lowest 45%, α -1.30
900 K: E +15.5, F +10.8, S 0.060, C 0.027, lowest 36%, α -1.24
1050 K: E +15.9, F +10.0, S 0.065, C 0.027, lowest 30%, α -1.20
1200 K: E +16.2, F +9.2, S 0.068, C 0.030, lowest 26%, α -1.16
1500 K: E +17.2, F +7.3, S 0.077, C 0.046, lowest 20%, α -1.10
1800 K: E +18.7, F +5.2, S 0.087, C 0.066, lowest 16%, α -1.03

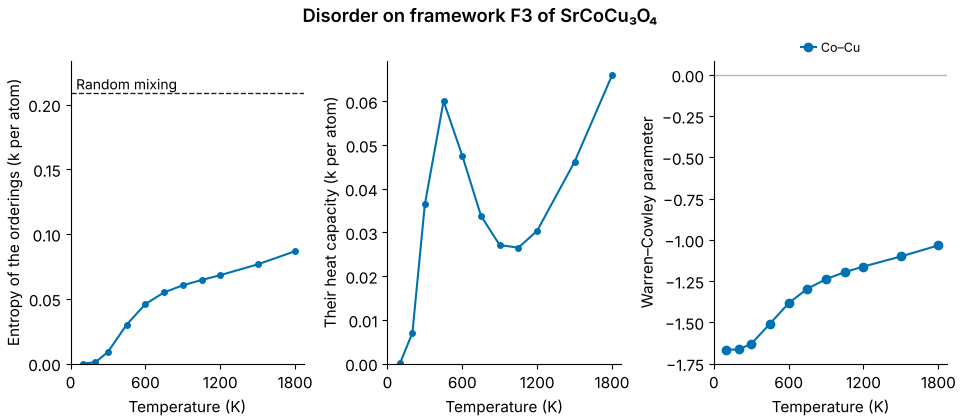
The orderings of framework F3 in equilibrium, without vibrations. Their entropy is 0.009 k per atom at 300 K and 0.060 at 900 K, against 0.209 for random mixing. A negative Warren–Cowley parameter means that unlike neighbours are commoner than by chance.

The lowest ordering of F3:
P-1; a 7.475, b 7.908, c 8.287, α 91.9, β 90.1, γ 91.3
Sr 2i 0.736 0.742 0.232
Sr 2i 0.242 0.750 0.288
Co 2i 0.740 0.764 0.615
Co 2i 0.238 0.757 0.912
Cu 2i 0.897 0.854 0.904
Cu 2i 0.413 0.860 0.640
Cu 1c 0.000 0.500 0.000
Cu 1h 0.500 0.500 0.500
Cu 2i 0.563 0.636 0.872
Cu 2i 0.062 0.654 0.638
Cu 1b 0.000 0.000 0.500
Cu 1d 0.500 0.000 0.000
O 2i 0.848 0.456 0.189
O 2i 0.343 0.460 0.314
O 2i 0.023 0.741 0.057
O 2i 0.520 0.747 0.466
O 2i 0.241 0.048 0.245
O 2i 0.678 0.034 0.177
O 2i 0.462 0.753 0.046
O 2i 0.957 0.767 0.470
Sr has 6 O at 2.40–2.61 Å; Co has 4 O at 1.86–2.05 Å; Cu has 2 or 4 O at 1.81–2.02 Å.
Volume 13.60 Å³/atom. Energy +13.0 meV/atom.

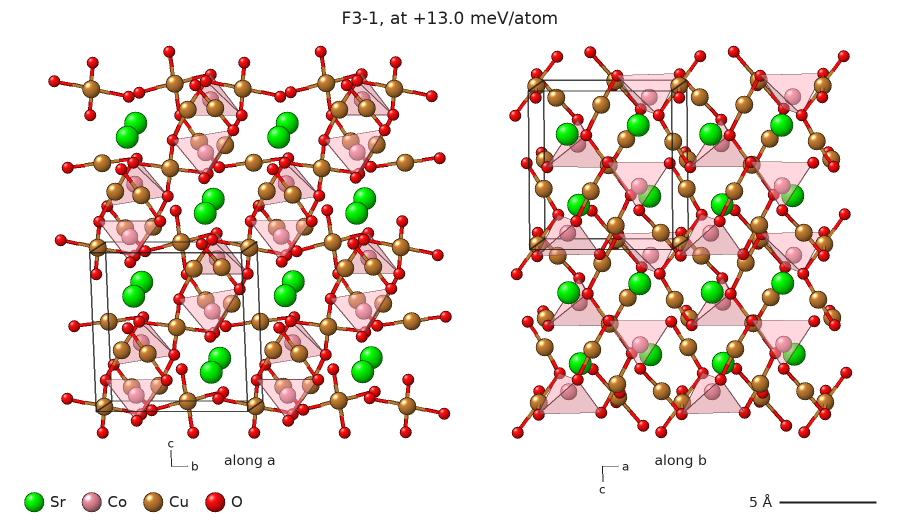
F3-1, at +13.0 meV/atom, seen along a (left) and along b (right), with its conventional cell outlined. Polyhedra are drawn round Co, and the bonds of Sr are left out.

The special quasirandom structure of F3, relaxed:
P1; a 7.624, b 7.941, c 8.187, α 91.6, β 92.7, γ 91.1
Sr 0.246 0.248 0.244
Sr 0.758 0.260 0.265
Sr 0.235 0.737 0.722
Sr 0.750 0.751 0.761
Co 0.452 0.359 0.873
Co 0.251 0.748 0.103
Co 0.498 0.999 0.001
Co 0.459 0.876 0.389
Cu 0.250 0.244 0.651
Cu 0.755 0.248 0.852
Cu 0.067 0.135 0.878
Cu 0.563 0.129 0.621
Cu 0.001 0.497 0.003
Cu 0.506 0.494 0.498
Cu 0.938 0.365 0.631
Cu 0.752 0.758 0.349
Cu 0.064 0.644 0.367
Cu 0.561 0.629 0.123
Cu 0.998 0.003 0.502
Cu 0.935 0.870 0.124
O 0.167 0.541 0.193
O 0.652 0.542 0.315
O 0.978 0.258 0.047
O 0.500 0.254 0.445
O 0.842 0.972 0.305
O 0.357 0.956 0.203
O 0.498 0.243 0.053
O 0.031 0.244 0.463
O 0.156 0.029 0.697
O 0.647 0.034 0.814
O 0.967 0.759 0.538
O 0.462 0.751 0.955
O 0.842 0.466 0.812
O 0.367 0.456 0.689
O 0.499 0.737 0.553
O 0.031 0.743 0.958
Sr has 6 O at 2.42–2.76 Å; Co has 2 or 4 O at 1.78–2.06 Å; Cu has 2 to 4 O at 1.82–2.21 Å (uncounted ones from 2.27); Cu–Cu contacts of 2.48–2.49 Å.
Volume 13.74 Å³/atom. Energy +75.0 meV/atom.

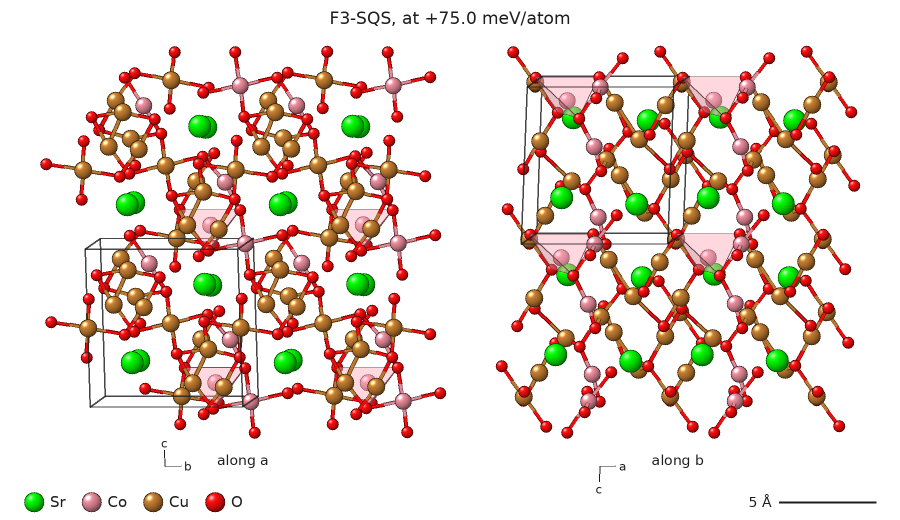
F3-SQS, at +75.0 meV/atom, seen along a (left) and along b (right), with its conventional cell outlined. Polyhedra are drawn round Co where four to nine neighbours enclose it, and the bonds of Sr are left out.

## Competing phases

149 phases of these elements were relaxed in the same potential. They are known or predicted structures, some with an element swapped. The lowest mixture of them with the composition SrCoCu3O4, by shares of the atoms, with formation energies in eV per atom:
0.4444 of CoCuO2 (P63/mmc), -1.0978
0.5556 of SrCu2O2 (I41/amd), -1.5758
The mixture's formation energy is -1.3634 and that of the lowest state of SrCoCu3O4 is -1.2657 eV per atom, so the crystal lies 97.7 meV/atom above the mixture at 0 K, without zero-point energy. At 0 K in this potential, SrCoCu3O4 is unstable against decomposition into CoCuO2 and SrCu2O2. A competing phase that the list lacks would raise that height.

Other phases, with the space group that each started in, its formation energy in eV per atom and its height in meV per atom above that mixture's plane, which isn't unique, as the mixture has fewer phases than elements:
SrCo2O4 (Pmmn) -1.898, 0
Cu (Fm-3m) 0.000, 0
CoCuO2 (R-3m) -1.098, 0
CoCuO2 (C2/m) -1.098, 0
Cu (P63/mmc) 0.003, +3
Sr2CuO3 (Immm) -2.340, +4
Cu (P63/mmc) 0.008, +8
Sr3Co2O6 (R-3c) -2.316, +16
Sr3Co2O6 (P1) -2.316, +16
Sr3Co2O6 (C2) -2.316, +16
Sr16Cu8O23 (P-1) -2.338, +21
SrCuO2 (Cmcm) -1.948, +22
Co3O4 (Fd-3m) -1.374, +26
Co3O4 (R-3m) -1.374, +26
Co3O4 (I41/amd) -1.374, +26
Cu2O (Pn-3m) -0.535, +28
Sr12Co10O27 (P1) -2.209, +31
SrCuO2 (C2/m) -1.932, +38
SrCuO2 (P4/mmm) -1.932, +38
Sr5Co4O12 (P-3c1) -2.188, +42
SrO (Fm-3m) -3.050, +44
Sr2Co5O10 (P-1) -1.770, +51
Sr6Co5O15 (R32) -2.155, +53
Sr2Cu3O5 (Cmmm) -1.691, +54
Co21Cu3O32 (R3m) -1.290, +55
Sr2Co2O5 (Pnma) -2.107, +57
Sr2Co2O5 (P1) -2.107, +57
Sr2Co2O5 (Ima2) -2.103, +60
Co5CuO8 (F-43m) -1.262, +65
SrCu2O3 (Pmmn) -1.529, +66
SrCu2O3 (Cmmm) -1.529, +66
Sr21Co14O43 (C2/m) -2.252, +72
Sr3Co2O6 (I4/mmm) -2.260, +73
Co19Cu5O32 (R3m) -1.234, +75
Co9Cu3O16 (C222) -1.215, +76
Sr2Co2O5 (P4/mmm) -2.087, +77
Cu4O3 (I41/amd) -0.646, +78
Sr2CoO3 (Immm) -2.435, +78
Sr2Cu3O5 (Immm) -1.666, +79
SrCo3O6 (C2/m) -1.686, +81
Co25Cu11O48 (Cm) -1.183, +84
SrO (Cmcm) -3.009, +85
Co2CuO4 (I41/amd) -1.167, +88
SrCu3O4 (Cmmm) -1.319, +88
SrCo12O19 (P63/mmc) -1.426, +97
Sr3Cu4O8 (P-1) -1.703, +98
Sr3Co2O5 (Immm) -2.299, +98
Sr18Co14O45 (C2) -2.124, +100
Sr4CoO6 (R-3c) -2.548, +102
Sr4Cu2O7 (P21/c) -2.192, +103
SrCo2O4 (Pnma) -1.794, +104
Sr6Co4O13 (Cmmm) -2.200, +104
Sr19Cu19O41 (Cmmm) -1.855, +105
Co2CuO4 (Fd-3m) -1.150, +105
Sr8Cu8O17 (C2/m) -1.851, +110
Sr5Co5O14 (P-3m1) -2.023, +111
CuO (Cccm) -0.734, +111
CuO (C2/c) -0.733, +112
CuO (P42/mmc) -0.733, +112
Sr5Co5O13 (P4/m) -2.040, +114
Sr2CoO4 (P21) -2.282, +114
Sr2CoO4 (C2/m) -2.282, +114
Sr2CoO4 (I4/mmm) -2.281, +115
Co5CuO8 (R-3m) -1.210, +116
SrCoO2 (P4/mmm) -2.102, +120
SrCoO2 (P3121) -2.099, +123
Sr4Co3O10 (Cmce) -2.104, +127
Co2O3 (R-3c) -1.289, +130
SrCoO3 (Pnma) -1.984, +132
CoO (P63mc) -1.212, +139
Co2O3 (Pbca) -1.273, +145
SrCoO3 (P63/mmc) -1.970, +146
CoO (Fm-3m) -1.205, +146
CoO (F-43m) -1.201, +150
Sr4Co4O11 (Cmmm) -1.986, +152
Co2CuO4 (R3m) -1.099, +155
SrCo6O11 (P63/mmc) -1.463, +157
Sr3Co2O7 (Ccce) -2.118, +161
Sr3Co2O7 (I4/mmm) -2.118, +161
Co2O3 (Pbcn) -1.254, +165
Sr3Co2O5 (Cmmm) -2.230, +167
SrCoO3 (C2221) -1.943, +173
SrCoO3 (P63/mmc) -1.938, +178
Sr8Co8O23 (I4/mmm) -1.946, +181
SrCo4O8 (R-3m) -1.514, +184
Cu8O7 (Cm) -0.600, +189
Co3Cu3O8 (R-3m) -0.986, +196
Cu8O7 (C2) -0.590, +198
SrCu2O4 (I41/a) -1.396, +212
SrCo7O12 (Im-3) -1.379, +214
Sr2Cu2O5 (Pbam) -1.704, +235
Sr2Co3O8 (C2/m) -1.714, +252
Co5O8 (F-43m) -1.173, +256
Co5O8 (C2/m) -1.150, +279
Sr2CuO4 (I4/mmm) -1.965, +286
SrCu13 (Fm-3c) -0.008, +314
SrCu12 (I4/mmm) 0.011, +357
CoCu2O4 (Fd-3m) -0.749, +361
SrCu11 (I41/amd) 0.002, +377
Cu3O4 (P21/c) -0.568, +398
Co3Cu2O8 (C2/m) -0.847, +426
Sr3Co2O9 (C2/m) -1.768, +427
SrO2 (C2/c) -2.176, +451
SrO2 (I4/mmm) -2.169, +457
SrO2 (C2/c) -2.169, +458
Sr2Cu17 (R-3m) -0.011, +462
SrO2 (Pnma) -2.159, +467
CoO2 (C2/m) -0.965, +499
Cu3O4 (Ibam) -0.446, +520
CoCu (P3m1) 0.036, +542
Cu2O3 (Fdd2) -0.433, +580
CoO2 (R-3m) -0.869, +595
CoO2 (Cmce) -0.837, +627
CoO2 (C2/m) -0.834, +629
Cu2O3 (Ia-3) -0.381, +632
SrCu5 (P6/mmm) -0.037, +713
Co8Cu (I4/mmm) 0.051, +950
Sr3Cu11 (Immm) 0.007, +972
Co (P-3m1) 0.000, +1012
Co (P63/mmc) 0.000, +1012
Co (P63/mmc) 0.003, +1015
Co (Fm-3m) 0.009, +1021
SrCu3 (R-3m) -0.026, +1099
SrCu2 (P6/mmm) -0.027, +1473
SrCu2 (Imma) -0.006, +1494
O2 (C2/m) 0.000, +1690
O2 (P41212) 0.003, +1692
Sr2Cu3 (Cmcm) -0.028, +1772
Sr3Cu4 (Cmcm) 0.000, +1928
SrCu (Pnma) -0.040, +2210
SrCu (P21/m) -0.039, +2211
SrCu (Pnma) -0.039, +2211
Sr3Cu2 (R-3) -0.013, +2687
Sr2Cu (Pnma) -0.032, +2968
Sr7Cu3 (P63mc) 0.010, +3160
Sr5Cu2 (C2/c) 0.008, +3222
Sr3Cu (Pnma) 0.008, +3383
Sr4Cu (Pm-3m) 0.024, +3624
Sr (Fm-3m) 0.000, +4500
Sr (P63/mmc) 0.002, +4502
Sr (P63/mmc) 0.004, +4504
Sr (Im-3m) 0.014, +4514

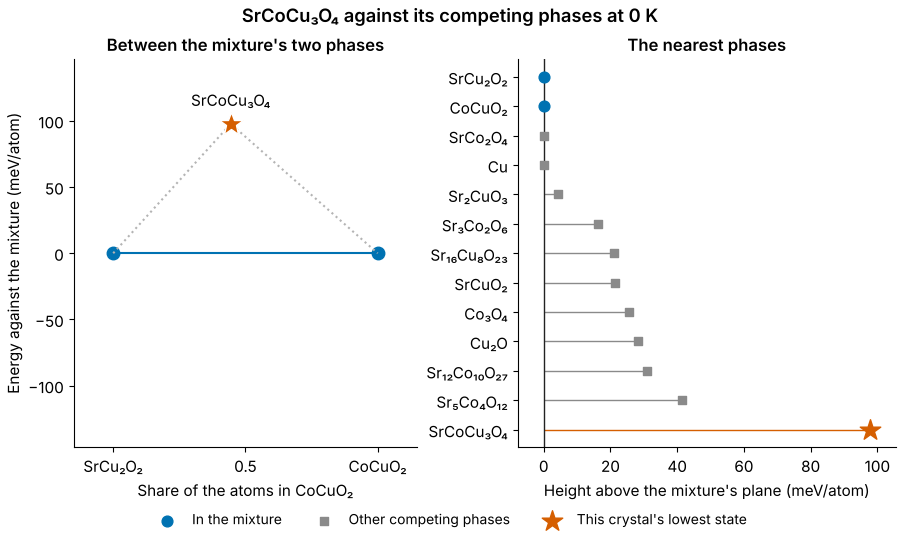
At 0 K the lowest state of SrCoCu3O4 lies 97.7 meV/atom above the lowest mixture of the competing phases that were tried, which by shares of the atoms is 56% SrCu2O2 and 44% CoCuO2. On the right, the lowest form of each nearby phase is set against a plane through the mixture's energies. With fewer phases than elements that plane isn't unique, so the other phases' heights depend on its choice.

## The polymorphs against temperature

A polymorph is one ordered structure, or one framework with all its orderings, and states of nearly the same structure count as one. Its free energy is its static energy, with the free energy of its own orderings if it has any, plus harmonic vibrations, which for a framework are interpolated between those of up to three orderings. The symmetry copies of a framework's lowest ordering don't count as entropy in it. Polymorphs don't mix: at each temperature the crystal takes the one of lowest free energy. The harmonic estimate flatters floppy frameworks, above all when hot, and knows nothing of melting. Orderings are worked out for only a few frameworks at most, so any other polymorph has no entropy of mixing, and its free energy is an upper bound.

The polymorphs in order of free energy at 300 K, with the space group (at a tolerance of its own, so it can differ from the other tables') and the volume in Å³/atom of the lowest state, and the energy in meV per atom above the products: static, and then the free energy at 100, 300, 600 and 900 K:
F1, C2/c, 13.62: +97.7; +90.6, +88.8, +83.7, +77.8 (orderings of one framework)
F2, P21/m, 13.34: +97.8; +90.5, +88.8, +83.4, +76.2 (orderings of one framework)
S14, Cm, 13.21: +105.3; +97.5, +95.7, +90.3, +84.1
S73, P1, 14.58: +112.7; +103.6, +95.9, +81.9, +67.4 (soft modes, so its free energy is rough)
S19, Pm, 13.18: +106.4; +98.3, +96.3, +90.4, +83.7
S17, Pm, 13.19: +105.8; +98.0, +96.3, +90.9, +84.8
F3, P-1, 13.60: +110.8; +102.0, +98.6, +92.3, +85.8 (orderings of one framework)
S108, P1, 14.57: +116.2; +107.2, +100.2, +87.3, +73.8 (soft modes, so its free energy is rough)
S134, Pc, 14.62: +117.9; +108.7, +101.1, +87.3, +72.8 (soft modes, so its free energy is rough)
S77, P1, 13.20: +113.4; +104.6, +101.6, +94.1, +85.8
S124, P1, 14.34: +117.5; +108.4, +101.8, +89.4, +76.3 (soft modes, so its free energy is rough)
S135, P1, 14.16: +118.0; +108.5, +102.0, +89.6, +76.4 (soft modes, so its free energy is rough)
S185, P1, 14.67: +120.3; +110.7, +102.8, +88.4, +73.4 (soft modes, so its free energy is rough)
S151, Pna21, 14.37: +118.7; +109.3, +102.8, +90.4, +77.3 (soft modes, so its free energy is rough)
S152, P1, 14.59: +118.7; +109.9, +103.0, +90.1, +76.7 (soft modes, so its free energy is rough)
S164, P1, 14.57: +119.7; +110.4, +103.0, +89.4, +75.2 (soft modes, so its free energy is rough)
S123, P21, 13.82: +117.4; +108.7, +104.5, +95.5, +85.7
S60, Pnma, 14.08: +111.2; +106.9, +104.6, +100.1, +95.1
S230, P1, 14.64: +122.1; +112.8, +105.3, +91.6, +77.2 (soft modes, so its free energy is rough)
S399, C2, 13.82: +127.7; +117.2, +108.7, +93.0, +76.6 (soft modes, so its free energy is rough)
S198, Pbcn, 17.06: +121.1; +114.6, +109.3, +99.6, +89.5

Would SrCoCu3O4 split into other compounds? At each temperature in K, its lowest polymorph, that polymorph's free energy in meV per atom above the products', so that it splits where this is positive, and the reaction:
0 (static): S1, +97.7; SrCoCu3O4 → CoCuO2 + SrCu2O2
100: F2, +90.5; SrCoCu3O4 → CoCuO2 + SrCu2O2
200: F1, +90.0; SrCoCu3O4 → CoCuO2 + SrCu2O2
300: F1, +88.8; SrCoCu3O4 → CoCuO2 + SrCu2O2
450: F2, +86.4; SrCoCu3O4 → CoCuO2 + SrCu2O2
600: S73, +81.9; SrCoCu3O4 → CoCuO2 + SrCu2O2
750: S73, +74.7; SrCoCu3O4 → CoCuO2 + SrCu2O2
900: S73, +67.4; SrCoCu3O4 → CoCuO2 + SrCu2O2

In this potential, at 100, 200, 300, 450, 600, 750 and 900 K SrCoCu3O4 is unstable, and would split into CoCuO2 and SrCu2O2. The products are the lowest mixture of the competing phases at each temperature, as ordered harmonic solids or ideal gases at 1 bar. There are no liquids, so a temperature at which a gas appears is rough. They form no solid solutions, which flatters a hot crystal. Nothing here says how fast it would split. Among the products at 0 K, CoCuO2 came from a known structure with an element swapped.

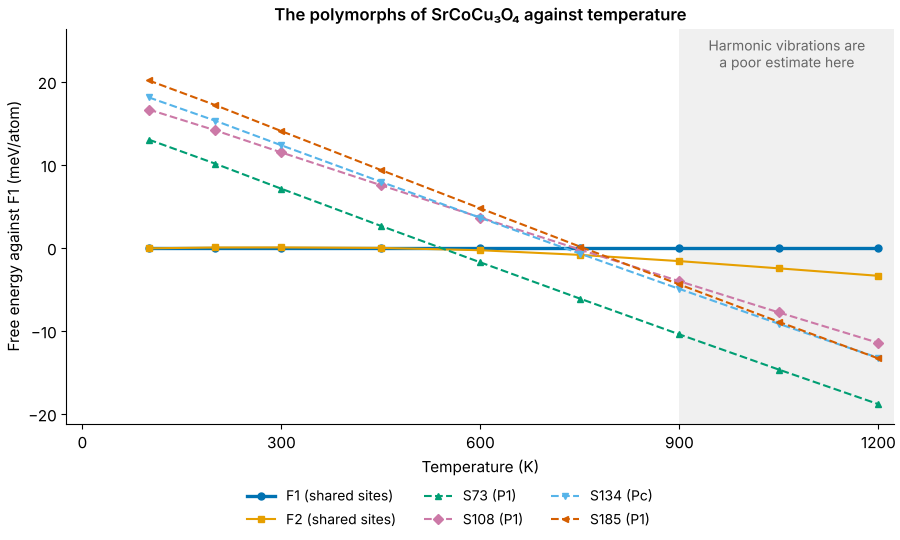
The free energies of the 6 polymorphs that come nearest to the lowest at some temperature up to 900 K, each with harmonic vibrations and any orderings of its own. The lowest is F2 at 100 K, F1 from 200 to 300 K, F2 at 450 K and S73 from 600 to 900 K. The next is F2 at 300 K, 0.0 meV/atom higher, and S134 at 900 K, 5.5 meV/atom higher. Dashed lines are rough: S73, S108, S134 and S185 owe much to soft modes, where the harmonic estimate is poor.

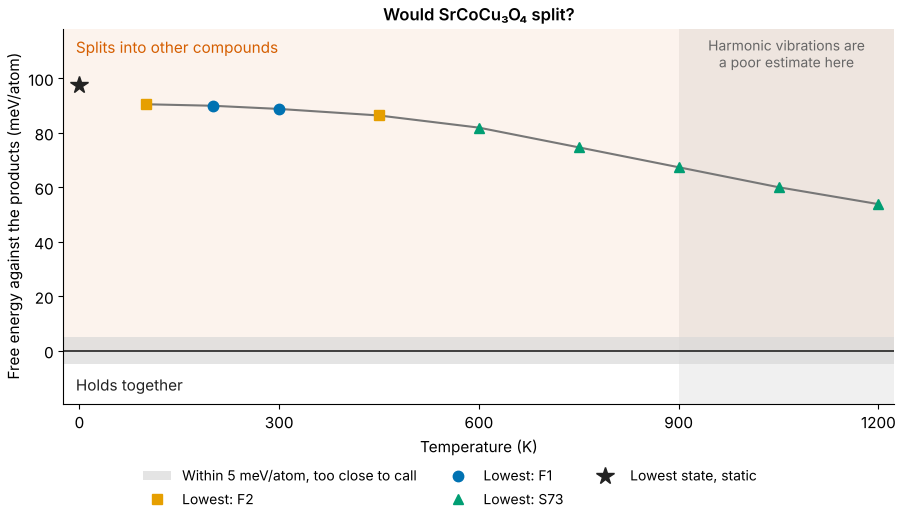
The free energy of the lowest polymorph against the lowest products at each temperature, in the learned potential with harmonic vibrations on both sides. It lies at +88.8 meV/atom at 300 K and +67.4 at 900 K. S73 owes much to soft modes, where the harmonic estimate is poor. The products are CoCuO2 and SrCu2O2 at 300 K, and the same at 900 K. By 1200 K they are Cu2O and Sr2Co2O5. They form no solid solutions, and nothing is allowed to melt.
